# The electronic structure of Sn4B6Pb5O18, state by state (part 1 of 2)

The nominal charges in Sn4B6Pb5O18 are Sn +2, B +3, Pb +2 and O -2. A search with a learned interatomic potential found its low states, of which a few were chosen to stand for the rest. The states were relaxed in DFT (VASP 6.6.1, r²SCAN+rVV10, PAW, a cutoff of 600 eV, no spin-orbit coupling and no U), keeping their symmetry. They were picked by the potential's energies, as the lowest states of the close polymorphs and of some unlike ones, with samples of the orderings, so some low states are left out. The relaxations used a coarser k-mesh than the final energies and bands. A structure is given by its space group, its conventional cell in Å and degrees, and one atom of each site, with its Wyckoff position and fractional coordinates. Wave vectors and meshes refer to the primitive cell that was calculated, which isn't always the one printed. An atom's neighbours are those within 1.2 times the distance of its nearest, with each distance scaled by the two atoms' covalent radii, and any within the sum of those radii.

F1-1, one ordering of polymorph F1, has 33 atoms in the cell that was calculated.
Its relaxation, from the learned potential's structure, with the volume in Å³/atom, the pressure in GPa, the largest force in eV/Å and the energy in meV/atom above the last step's:
16.420 +0.83 0.434 +0.93
16.715 +0.38 0.428 +1.08
16.463 +0.06 0.037 +0.04
16.391 +0.09 0.030 +0.04
16.441 +0.04 0.020 0.00
16.491 +0.02 0.012 0.00
Relaxed:
P3; a 8.726, b 8.726, c 8.253, α 90.0, β 90.0, γ 120.0
Sn 1a 0.000 0.000 0.784
Sn 3d 0.339 0.326 0.094
B 3d 0.676 0.004 0.628
B 1c 0.667 0.333 0.246
B 1a 0.000 0.000 0.244
B 1b 0.333 0.667 0.202
Pb 3d 0.663 0.673 0.435
Pb 1b 0.333 0.667 0.775
Pb 1c 0.667 0.333 0.774
O 3d 0.406 0.505 0.618
O 3d 0.557 0.405 0.247
O 3d 0.178 0.122 0.250
O 3d 0.146 0.224 0.642
O 3d 0.757 0.185 0.618
O 3d 0.514 0.772 0.205
Sn has 3 O at 2.06–2.09 Å; B has 3 O at 1.37–1.38 Å; Pb has 3 or 6 O at 2.23–2.68 Å.
By those neighbours, no two Sn share an anion; no two B share an anion; the Pb polyhedra share corners with one another and form sheets. All the bonds between cations and anions together form sheets.

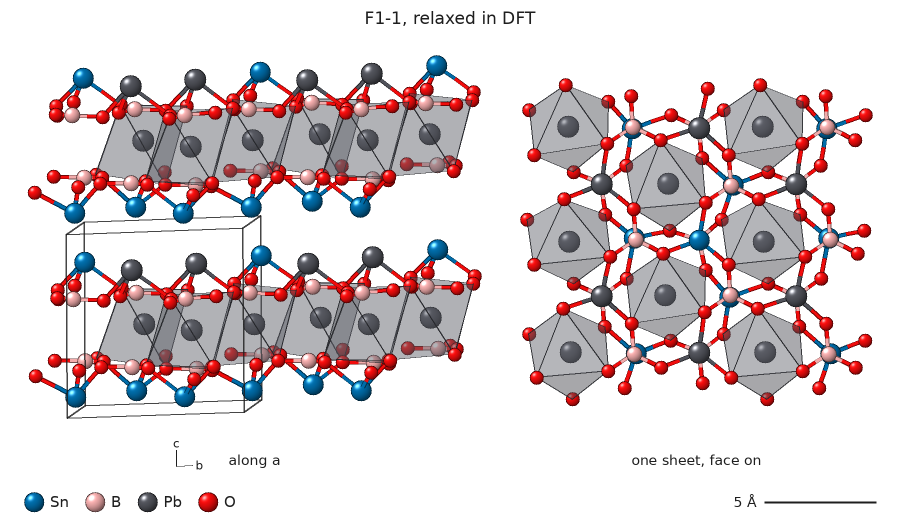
F1-1, relaxed in DFT, seen along a (left) and as one sheet, face on (right), with its conventional cell outlined. Polyhedra are drawn round Pb where four to nine neighbours enclose it.

Volume 16.49 Å³/atom. Energy +2.0 meV/atom above DFT's lowest, where the learned potential had 0.0 above its own lowest of these.
On the final k-mesh, 3×3×3, the largest force is 0.020 eV/Å.
The gap is 2.94 eV, and the smallest direct one 2.95 eV.
The valence top lies at k = (0.333, 0.000, 0.000) in the calculated cell's axes, and is, by the weights at the k-mesh's own edge, 47% O p, 16% Sn s, 15% Sn p, 13% Pb s and 4% B p. Its inverse masses along x, y and z are 0.09, 0.09 and 1.21 per electron mass.
The conduction bottom lies at k = (0.333, 0.333, 0.000) in the calculated cell's axes, and is, by the weights at the k-mesh's own edge, 26% O p, 21% Sn p, 21% Pb p, 9% O s and 6% Sn s. Its inverse masses along x, y and z are 0.08, 1.18 and 0.23 per electron mass.
The relaxation and the bands in r²SCAN+rVV10 took 2574 s on 16 CPU cores (AMD EPYC).
In our DFT code, on that code's own k-mesh, r²SCAN without rVV10 gives a gap of 2.83 eV and the hybrid with 23.5% exact exchange 4.18 eV. That share is 1/ε∞, with ε∞ = 4.25 from r²SCAN's linear response for F2-1, since this one's own ε∞ wasn't calculated. Adding the shift gives 4.28 eV.
The density of states per eV and atom, smeared by 0.1 eV, against the energy in eV from the valence top. An orbital's share counts only what lies in the atoms' spheres. Energies with no states are left out. Columns: total, B s, B p, O p, Sn s, Sn p, Pb s, Pb p.
-8.0: 0.47 0.03 0.03 0.18 0.05 0.01 0.06 0.00
-7.8: 0.39 0.01 0.02 0.12 0.02 0.00 0.10 0.00
-7.6: 0.37 0.01 0.01 0.11 0.01 0.00 0.12 0.00
-7.4: 0.13 0.00 0.01 0.03 0.00 0.00 0.05 0.00
-7.2: 0.13 0.00 0.01 0.04 0.01 0.00 0.05 0.00
-7.0: 0.03 0.01 0.00 0.02 0.00 0.00 0.00 0.00
-6.8: 0.10 0.02 0.00 0.05 0.00 0.00 0.00 0.00
-6.6: 0.45 0.06 0.02 0.24 0.01 0.01 0.00 0.00
-6.4: 0.43 0.05 0.02 0.23 0.01 0.01 0.01 0.00
-6.2: 0.45 0.02 0.05 0.24 0.00 0.02 0.02 0.00
-6.0: 0.48 0.01 0.06 0.26 0.00 0.01 0.01 0.01
-5.8: 0.50 0.01 0.06 0.27 0.00 0.01 0.00 0.01
-5.6: 0.75 0.00 0.11 0.42 0.00 0.02 0.01 0.01
-5.4: 0.56 0.00 0.07 0.30 0.00 0.01 0.01 0.01
-5.2: 0.47 0.00 0.05 0.24 0.00 0.01 0.01 0.01
-5.0: 0.42 0.00 0.04 0.21 0.00 0.01 0.02 0.01
-4.8: 0.38 0.01 0.03 0.19 0.00 0.01 0.02 0.01
-4.6: 0.35 0.00 0.03 0.17 0.00 0.01 0.02 0.01
-4.4: 0.31 0.00 0.02 0.15 0.01 0.00 0.03 0.01
-4.2: 0.46 0.00 0.03 0.23 0.02 0.01 0.03 0.01
-4.0: 0.41 0.00 0.02 0.21 0.02 0.01 0.01 0.01
-3.8: 0.32 0.00 0.02 0.18 0.01 0.01 0.01 0.01
-3.6: 0.40 0.00 0.01 0.23 0.01 0.01 0.01 0.02
-3.4: 0.42 0.00 0.02 0.25 0.01 0.01 0.01 0.01
-3.2: 0.25 0.00 0.01 0.15 0.00 0.01 0.00 0.01
-3.0: 0.43 0.00 0.01 0.27 0.00 0.01 0.00 0.01
-2.8: 0.78 0.00 0.01 0.49 0.00 0.02 0.01 0.01
-2.6: 0.98 0.00 0.01 0.62 0.00 0.02 0.01 0.02
-2.4: 0.84 0.00 0.01 0.55 0.00 0.01 0.01 0.01
-2.2: 0.93 0.00 0.01 0.63 0.00 0.01 0.01 0.01
-2.0: 0.74 0.00 0.01 0.50 0.00 0.01 0.02 0.01
-1.8: 0.57 0.00 0.01 0.36 0.01 0.01 0.02 0.01
-1.6: 0.55 0.00 0.01 0.35 0.01 0.01 0.02 0.01
-1.4: 0.57 0.00 0.00 0.37 0.01 0.01 0.02 0.01
-1.2: 0.29 0.00 0.00 0.17 0.01 0.01 0.02 0.01
-1.0: 0.37 0.00 0.00 0.19 0.01 0.02 0.05 0.01
-0.8: 0.40 0.00 0.00 0.20 0.02 0.02 0.06 0.01
-0.6: 0.35 0.00 0.00 0.16 0.02 0.02 0.04 0.00
-0.4: 0.32 0.00 0.00 0.14 0.02 0.02 0.03 0.00
-0.2: 0.15 0.00 0.00 0.06 0.02 0.02 0.01 0.00
0.0: 0.16 0.00 0.00 0.06 0.02 0.02 0.01 0.00
0.2: 0.01 0.00 0.00 0.00 0.00 0.00 0.00 0.00
2.8: 0.05 0.00 0.00 0.01 0.00 0.00 0.00 0.00
3.0: 0.22 0.00 0.00 0.03 0.00 0.02 0.00 0.02
3.2: 0.29 0.00 0.00 0.03 0.00 0.03 0.00 0.03
3.4: 0.15 0.00 0.00 0.02 0.00 0.01 0.00 0.02
3.6: 0.12 0.00 0.00 0.01 0.00 0.01 0.00 0.02
3.8: 0.27 0.00 0.00 0.02 0.00 0.03 0.00 0.04
4.0: 0.34 0.00 0.00 0.03 0.00 0.04 0.00 0.05
4.2: 0.36 0.00 0.00 0.04 0.01 0.04 0.00 0.05
4.4: 0.24 0.00 0.00 0.02 0.01 0.02 0.00 0.05
4.6: 0.21 0.00 0.00 0.02 0.00 0.02 0.00 0.04
4.8: 0.23 0.00 0.00 0.02 0.00 0.02 0.00 0.05
5.0: 0.49 0.00 0.01 0.06 0.01 0.03 0.01 0.10
5.2: 0.42 0.00 0.02 0.05 0.01 0.03 0.01 0.09
5.4: 0.42 0.00 0.02 0.05 0.01 0.03 0.00 0.10
5.6: 0.51 0.00 0.02 0.06 0.01 0.04 0.00 0.12
5.8: 0.40 0.00 0.02 0.05 0.00 0.03 0.00 0.09
6.0: 0.52 0.00 0.03 0.07 0.01 0.04 0.01 0.11
6.2: 0.55 0.00 0.03 0.08 0.01 0.06 0.01 0.11
6.4: 0.38 0.00 0.02 0.05 0.00 0.04 0.00 0.08
6.6: 0.35 0.00 0.02 0.05 0.01 0.04 0.00 0.07
6.8: 0.35 0.00 0.03 0.06 0.01 0.03 0.00 0.06
7.0: 0.32 0.00 0.03 0.05 0.01 0.03 0.00 0.05
7.2: 0.47 0.00 0.04 0.07 0.01 0.05 0.00 0.06
7.4: 0.43 0.00 0.03 0.07 0.01 0.06 0.00 0.06
7.6: 0.20 0.00 0.02 0.03 0.00 0.02 0.00 0.03
7.8: 0.33 0.00 0.04 0.05 0.00 0.03 0.00 0.03
8.0: 0.31 0.00 0.04 0.05 0.00 0.03 0.00 0.02
8.2: 0.35 0.00 0.05 0.06 0.00 0.04 0.00 0.03
8.4: 0.39 0.00 0.06 0.07 0.01 0.04 0.00 0.02
8.6: 0.29 0.00 0.03 0.05 0.00 0.03 0.00 0.02
8.8: 0.32 0.00 0.02 0.04 0.00 0.04 0.00 0.02
9.0: 0.27 0.00 0.01 0.03 0.00 0.04 0.00 0.02
9.2: 0.29 0.00 0.01 0.03 0.00 0.04 0.00 0.02
9.4: 0.18 0.00 0.01 0.02 0.00 0.03 0.00 0.01

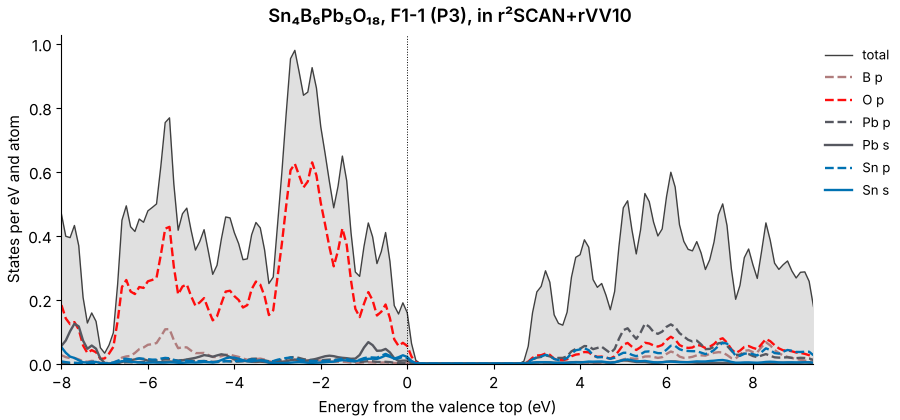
Density of states of F1-1, smeared by 0.1 eV. The gap on the k-mesh is 2.94 eV. The valence top has most weight on O p, and the conduction bottom on O p. No bands along a path were calculated for this cell of 33 atoms.

F1-15, an ordering of polymorph F1, has 33 atoms in the cell that was calculated.
Relaxed:
P1; a 8.369, b 8.579, c 8.579, α 60.3, β 89.9, γ 89.9
Sn 0.206 0.697 0.663
Sn 0.576 0.334 0.981
Sn 0.252 0.326 0.330
Sn 0.922 0.655 0.008
B 0.313 0.339 0.664
B 0.735 0.347 0.311
B 0.397 0.654 0.000
B 0.759 0.671 0.671
B 0.395 0.997 0.346
B 0.807 0.994 0.006
Pb 0.892 0.013 0.345
Pb 0.236 0.983 0.037
Pb 0.919 0.322 0.655
Pb 0.579 0.668 0.344
Pb 0.564 0.998 0.696
O 0.428 0.075 0.164
O 0.719 0.253 0.219
O 0.716 0.850 0.561
O 0.350 0.820 0.434
O 0.258 0.433 0.744
O 0.768 0.600 0.855
O 0.355 0.422 0.484
O 0.783 0.568 0.592
O 0.793 0.177 0.922
O 0.322 0.155 0.761
O 0.409 0.772 0.063
O 0.796 0.891 0.189
O 0.386 0.718 0.818
O 0.833 0.915 0.901
O 0.756 0.530 0.218
O 0.411 0.471 0.118
O 0.400 0.097 0.431
O 0.738 0.254 0.494
Sn has 3 or 5 O at 2.06–2.54 Å; B has 3 O at 1.37–1.39 Å; Pb has 3 or 6 O at 2.20–2.73 Å.
By those neighbours, the Sn polyhedra share corners with one another and form isolated groups; no two B share an anion; the Pb polyhedra share corners with one another and form sheets. All the bonds between cations and anions together form sheets.
Volume 16.20 Å³/atom. Energy +27.8 meV/atom above DFT's lowest, where the learned potential had +24.4 above its own lowest of these.
On the final k-mesh, 3×3×3, the largest force is 0.030 eV/Å.
The gap is 2.70 eV, and the smallest direct one 2.79 eV.
The valence top lies at k = (0.333, 0.333, 0.333) in the calculated cell's axes, and is, by the weights at the k-mesh's own edge, 52% O p, 23% Sn s, 14% Sn p and 5% Pb s. Its inverse masses along x, y and z are 0.30, 0.29 and 0.23 per electron mass.
The conduction bottom lies at k = (-0.333, 0.333, 0.000) in the calculated cell's axes, and is, by the weights at the k-mesh's own edge, 26% Pb p, 25% O p, 19% Sn p, 10% O s and 6% Pb s. Its inverse masses along x, y and z are 0.56, 0.81 and 1.14 per electron mass.
The relaxation and the bands in r²SCAN+rVV10 took 3254 s on 16 CPU cores (AMD EPYC).
In our DFT code, on that code's own k-mesh, r²SCAN without rVV10 gives a gap of 2.65 eV and the hybrid with 23.5% exact exchange 3.98 eV. That share is 1/ε∞, with ε∞ = 4.25 from r²SCAN's linear response for F2-1, since this one's own ε∞ wasn't calculated. Adding the shift gives 4.03 eV.

F1-3, an ordering of polymorph F1, has 33 atoms in the cell that was calculated.
Its relaxation, from the learned potential's structure, with the volume in Å³/atom, the pressure in GPa, the largest force in eV/Å and the energy in meV/atom above the last step's:
16.408 +0.81 0.438 +0.90
16.705 +0.36 0.437 +1.05
16.485 +0.02 0.029 +0.01
16.429 +0.05 0.039 0.00
Relaxed:
P1; a 8.226, b 8.722, c 8.724, α 60.0, β 90.0, γ 90.0
Sn 0.769 0.320 0.340
Sn 0.769 0.008 0.005
Sn 0.769 0.672 0.654
Sn 0.077 0.333 0.666
B 0.661 0.667 0.999
B 0.234 0.660 0.663
B 0.619 0.333 0.666
B 0.234 0.329 0.343
B 0.616 0.000 0.333
B 0.233 0.009 0.994
Pb 0.087 0.999 0.334
Pb 0.427 0.660 0.330
Pb 0.085 0.667 0.000
Pb 0.427 0.343 0.994
Pb 0.428 0.996 0.676
O 0.615 0.929 0.223
O 0.245 0.761 0.482
O 0.245 0.148 0.423
O 0.616 0.181 0.262
O 0.658 0.561 0.180
O 0.220 0.412 0.442
O 0.657 0.591 0.894
O 0.243 0.432 0.162
O 0.243 0.828 0.073
O 0.660 0.848 0.924
O 0.611 0.211 0.844
O 0.244 0.090 0.094
O 0.613 0.277 0.544
O 0.220 0.109 0.812
O 0.219 0.479 0.745
O 0.613 0.511 0.610
O 0.616 0.890 0.514
O 0.244 0.739 0.766
Sn has 3 O at 2.06–2.09 Å; B has 3 O at 1.37–1.38 Å; Pb has 3 or 6 O at 2.23–2.68 Å.
By those neighbours, no two Sn share an anion; no two B share an anion; the Pb polyhedra share corners with one another and form sheets. All the bonds between cations and anions together form sheets.

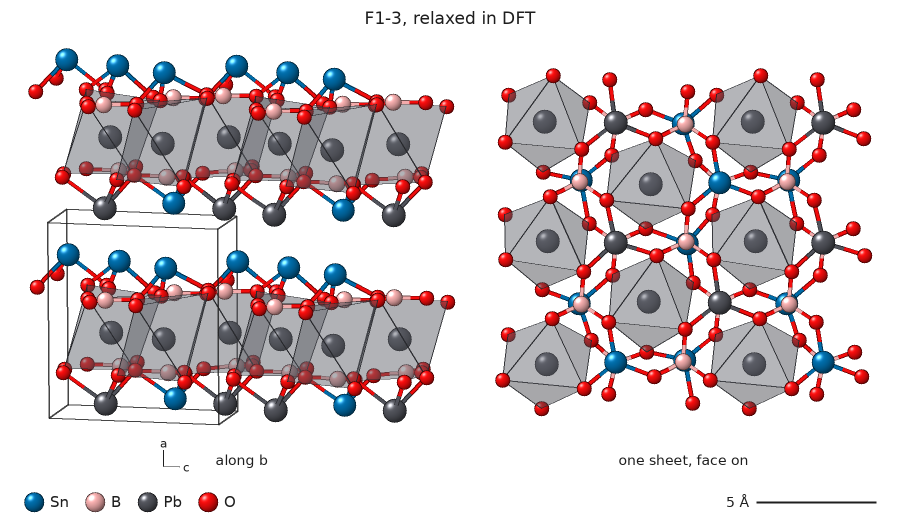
F1-3, relaxed in DFT, seen along b (left) and as one sheet, face on (right), with its conventional cell outlined. Polyhedra are drawn round Pb where four to nine neighbours enclose it.

Volume 16.43 Å³/atom. Energy +2.1 meV/atom above DFT's lowest, where the learned potential had 0.0 above its own lowest of these.
On the final k-mesh, 3×3×3, the largest force is 0.033 eV/Å.
The gap is 2.93 eV, and the smallest direct one 2.93 eV.
The valence top lies at k = (0.333, 0.000, 0.000) in the calculated cell's axes, and is, by the weights at the k-mesh's own edge, 47% O p, 16% Sn s, 15% Sn p, 13% Pb s and 4% B p. Its inverse masses along x, y and z are 1.19, 0.09 and 0.10 per electron mass.
The conduction bottom lies at k = (0.000, 0.000, 0.000) in the calculated cell's axes, and is, by the weights at the k-mesh's own edge, 42% O p, 22% Sn p, 18% Pb p, 10% Sn d and 3% Pb d. Its inverse masses along x, y and z are -1.86, 0.83 and 0.78 per electron mass.
The relaxation and the bands in r²SCAN+rVV10 took 2363 s on 16 CPU cores (AMD EPYC).
In our DFT code, on that code's own k-mesh, r²SCAN without rVV10 gives a gap of 2.83 eV and the hybrid with 23.5% exact exchange 4.17 eV. That share is 1/ε∞, with ε∞ = 4.25 from r²SCAN's linear response for F2-1, since this one's own ε∞ wasn't calculated. Adding the shift gives 4.27 eV.
The density of states per eV and atom, smeared by 0.1 eV, against the energy in eV from the valence top. An orbital's share counts only what lies in the atoms' spheres. Energies with no states are left out. Columns: total, B s, B p, O p, Sn s, Sn p, Pb s, Pb p.
-8.0: 0.46 0.03 0.03 0.18 0.05 0.01 0.06 0.00
-7.8: 0.40 0.01 0.02 0.12 0.02 0.00 0.10 0.00
-7.6: 0.36 0.01 0.01 0.10 0.01 0.00 0.11 0.00
-7.4: 0.13 0.00 0.01 0.03 0.00 0.00 0.05 0.00
-7.2: 0.13 0.00 0.01 0.03 0.00 0.00 0.04 0.00
-7.0: 0.03 0.01 0.00 0.02 0.00 0.00 0.00 0.00
-6.8: 0.10 0.02 0.00 0.05 0.00 0.00 0.00 0.00
-6.6: 0.46 0.06 0.02 0.24 0.01 0.01 0.01 0.00
-6.4: 0.42 0.05 0.02 0.22 0.01 0.01 0.01 0.00
-6.2: 0.45 0.02 0.05 0.24 0.00 0.02 0.02 0.00
-6.0: 0.48 0.01 0.06 0.26 0.00 0.01 0.01 0.01
-5.8: 0.51 0.01 0.07 0.27 0.00 0.01 0.00 0.01
-5.6: 0.76 0.00 0.11 0.43 0.00 0.02 0.01 0.01
-5.4: 0.54 0.00 0.07 0.29 0.00 0.01 0.01 0.01
-5.2: 0.47 0.00 0.05 0.24 0.00 0.01 0.01 0.01
-5.0: 0.41 0.00 0.04 0.21 0.00 0.01 0.02 0.01
-4.8: 0.39 0.01 0.03 0.19 0.00 0.01 0.02 0.01
-4.6: 0.34 0.00 0.03 0.17 0.00 0.01 0.02 0.01
-4.4: 0.31 0.00 0.02 0.15 0.01 0.00 0.03 0.01
-4.2: 0.46 0.00 0.03 0.23 0.02 0.01 0.03 0.01
-4.0: 0.41 0.00 0.02 0.21 0.02 0.01 0.01 0.01
-3.8: 0.32 0.00 0.02 0.17 0.01 0.01 0.01 0.01
-3.6: 0.41 0.00 0.01 0.24 0.01 0.01 0.01 0.02
-3.4: 0.42 0.00 0.02 0.25 0.01 0.01 0.01 0.01
-3.2: 0.25 0.00 0.01 0.15 0.00 0.01 0.00 0.01
-3.0: 0.45 0.00 0.01 0.28 0.00 0.01 0.00 0.01
-2.8: 0.79 0.00 0.01 0.50 0.00 0.02 0.01 0.01
-2.6: 0.97 0.00 0.01 0.62 0.00 0.02 0.01 0.02
-2.4: 0.83 0.00 0.01 0.55 0.00 0.01 0.01 0.01
-2.2: 0.93 0.00 0.01 0.63 0.00 0.01 0.01 0.01
-2.0: 0.74 0.00 0.01 0.50 0.00 0.01 0.02 0.01
-1.8: 0.56 0.00 0.01 0.36 0.01 0.01 0.02 0.01
-1.6: 0.56 0.00 0.01 0.36 0.01 0.01 0.02 0.01
-1.4: 0.56 0.00 0.00 0.36 0.01 0.01 0.02 0.01
-1.2: 0.28 0.00 0.00 0.17 0.01 0.01 0.02 0.01
-1.0: 0.37 0.00 0.00 0.19 0.01 0.02 0.05 0.01
-0.8: 0.40 0.00 0.00 0.20 0.02 0.02 0.06 0.01
-0.6: 0.35 0.00 0.00 0.17 0.02 0.02 0.04 0.00
-0.4: 0.31 0.00 0.00 0.14 0.02 0.02 0.03 0.00
-0.2: 0.15 0.00 0.00 0.05 0.02 0.02 0.01 0.00
0.0: 0.16 0.00 0.00 0.05 0.02 0.02 0.01 0.00
0.2: 0.01 0.00 0.00 0.00 0.00 0.00 0.00 0.00
2.8: 0.06 0.00 0.00 0.01 0.00 0.01 0.00 0.01
3.0: 0.23 0.00 0.00 0.03 0.00 0.02 0.00 0.02
3.2: 0.30 0.00 0.00 0.03 0.00 0.03 0.00 0.03
3.4: 0.14 0.00 0.00 0.01 0.00 0.01 0.00 0.02
3.6: 0.12 0.00 0.00 0.01 0.00 0.01 0.00 0.02
3.8: 0.28 0.00 0.00 0.02 0.00 0.03 0.00 0.04
4.0: 0.35 0.00 0.00 0.03 0.00 0.05 0.00 0.05
4.2: 0.34 0.00 0.00 0.03 0.01 0.04 0.00 0.05
4.4: 0.23 0.00 0.00 0.02 0.01 0.02 0.00 0.05
4.6: 0.22 0.00 0.00 0.02 0.00 0.02 0.00 0.04
4.8: 0.22 0.00 0.00 0.02 0.00 0.02 0.00 0.04
5.0: 0.48 0.00 0.01 0.06 0.01 0.03 0.01 0.10
5.2: 0.43 0.00 0.02 0.05 0.01 0.03 0.01 0.09
5.4: 0.42 0.00 0.02 0.05 0.01 0.03 0.00 0.10
5.6: 0.50 0.00 0.02 0.06 0.01 0.04 0.00 0.11
5.8: 0.40 0.00 0.02 0.05 0.00 0.03 0.00 0.09
6.0: 0.52 0.00 0.03 0.07 0.01 0.04 0.01 0.11
6.2: 0.55 0.00 0.03 0.08 0.01 0.05 0.01 0.12
6.4: 0.38 0.00 0.02 0.05 0.00 0.04 0.00 0.09
6.6: 0.35 0.00 0.02 0.05 0.01 0.04 0.00 0.07
6.8: 0.35 0.00 0.03 0.06 0.01 0.04 0.00 0.06
7.0: 0.32 0.00 0.03 0.05 0.01 0.03 0.00 0.05
7.2: 0.46 0.00 0.03 0.07 0.01 0.05 0.00 0.06
7.4: 0.43 0.00 0.03 0.07 0.01 0.06 0.00 0.06
7.6: 0.20 0.00 0.02 0.03 0.00 0.03 0.00 0.03
7.8: 0.33 0.00 0.04 0.05 0.00 0.03 0.00 0.03
8.0: 0.31 0.00 0.04 0.05 0.00 0.03 0.00 0.02
8.2: 0.34 0.00 0.05 0.06 0.00 0.03 0.00 0.02
8.4: 0.38 0.00 0.06 0.07 0.01 0.04 0.00 0.02
8.6: 0.29 0.00 0.03 0.05 0.00 0.03 0.00 0.02
8.8: 0.31 0.00 0.02 0.04 0.00 0.04 0.00 0.02
9.0: 0.27 0.00 0.01 0.03 0.00 0.04 0.00 0.02
9.2: 0.27 0.00 0.01 0.03 0.00 0.04 0.00 0.02

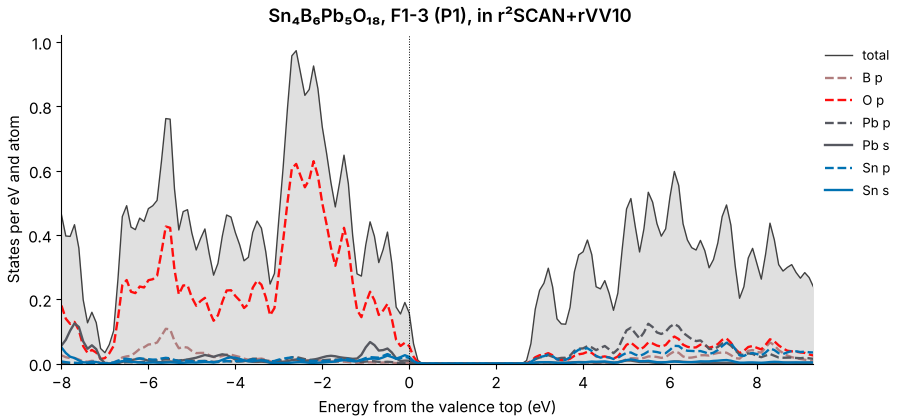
Density of states of F1-3, smeared by 0.1 eV. The gap on the k-mesh is 2.93 eV. The valence top has most weight on O p, and the conduction bottom on O p. No bands along a path were calculated for this cell of 33 atoms.

F1-7, an ordering of polymorph F1, has 33 atoms in the cell that was calculated.
Its relaxation, from the learned potential's structure, with the volume in Å³/atom, the pressure in GPa, the largest force in eV/Å and the energy in meV/atom above the last step's:
16.401 +0.81 0.435 +0.88
16.697 +0.41 0.437 +1.01
16.513 -0.03 0.029 0.00
16.417 +0.11 0.029 0.00
Relaxed:
P1; a 8.205, b 8.722, c 8.728, α 60.2, β 89.7, γ 89.8
Sn 0.777 0.330 0.330
Sn 0.087 0.001 0.339
Sn 0.772 0.996 0.004
Sn 0.090 0.337 0.664
B 0.636 0.663 0.007
B 0.229 0.670 0.660
B 0.638 0.327 0.664
B 0.246 0.327 0.339
B 0.617 0.007 0.328
B 0.221 0.006 0.004
Pb 0.431 0.666 0.333
Pb 0.087 0.660 0.006
Pb 0.433 0.334 0.995
Pb 0.775 0.671 0.660
Pb 0.430 0.999 0.672
O 0.616 0.938 0.215
O 0.225 0.771 0.479
O 0.242 0.146 0.407
O 0.622 0.187 0.258
O 0.644 0.563 0.189
O 0.245 0.394 0.453
O 0.627 0.584 0.906
O 0.261 0.440 0.161
O 0.234 0.826 0.077
O 0.633 0.845 0.929
O 0.637 0.220 0.845
O 0.219 0.082 0.109
O 0.642 0.253 0.557
O 0.223 0.112 0.823
O 0.228 0.488 0.740
O 0.622 0.507 0.592
O 0.603 0.895 0.507
O 0.237 0.749 0.762
Sn has 3 O at 2.06–2.09 Å; B has 3 O at 1.37–1.38 Å; Pb has 3 or 6 O at 2.20–2.61 Å.
By those neighbours, no two Sn share an anion; no two B share an anion; the Pb polyhedra share corners with one another and form chains. All the bonds between cations and anions together form sheets.

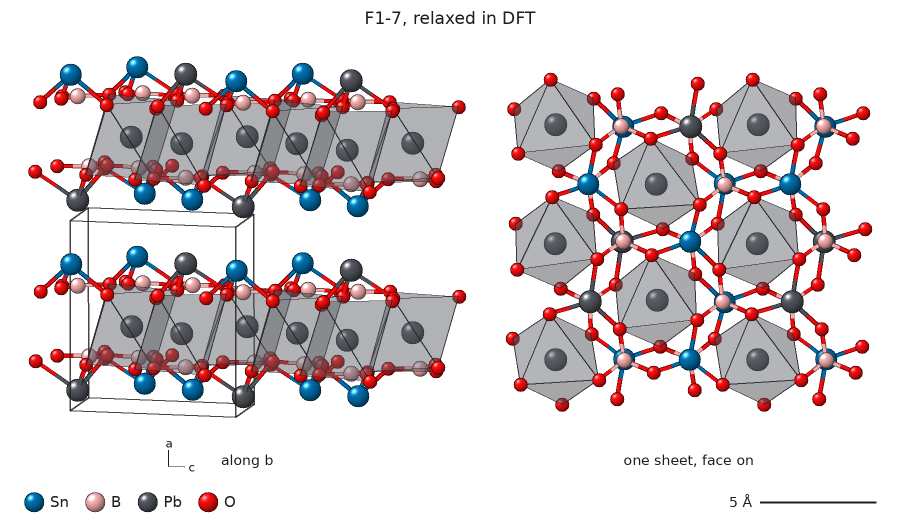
F1-7, relaxed in DFT, seen along b (left) and as one sheet, face on (right), with its conventional cell outlined. Polyhedra are drawn round Pb where four to nine neighbours enclose it.

Volume 16.42 Å³/atom. Energy +3.6 meV/atom above DFT's lowest, where the learned potential had +1.5 above its own lowest of these.
On the final k-mesh, 3×3×3, the largest force is 0.030 eV/Å.
The gap is 2.81 eV, and the smallest direct one 2.84 eV.
The valence top lies at k = (0.333, 0.000, 0.000) in the calculated cell's axes, and is, by the weights at the k-mesh's own edge, 47% O p, 17% Sn s, 16% Sn p, 13% Pb s and 4% B p. Its inverse masses along x, y and z are 1.19, 0.15 and 0.14 per electron mass.
The conduction bottom lies at k = (-0.333, 0.333, 0.000) in the calculated cell's axes, and is, by the weights at the k-mesh's own edge, 26% O p, 23% Pb p, 18% Sn p, 8% O s and 7% Pb s. Its inverse masses along x, y and z are 0.21, 0.51 and 0.91 per electron mass.
The relaxation and the bands in r²SCAN+rVV10 took 2569 s on 16 CPU cores (AMD EPYC).
In our DFT code, on that code's own k-mesh, r²SCAN without rVV10 gives a gap of 2.71 eV and the hybrid with 23.5% exact exchange 4.04 eV. That share is 1/ε∞, with ε∞ = 4.25 from r²SCAN's linear response for F2-1, since this one's own ε∞ wasn't calculated. Adding the shift gives 4.14 eV.
The density of states per eV and atom, smeared by 0.1 eV, against the energy in eV from the valence top. An orbital's share counts only what lies in the atoms' spheres. Energies with no states are left out. Columns: total, B s, B p, O p, Sn p, Pb s, Pb p.
-8.0: 0.41 0.02 0.02 0.16 0.01 0.05 0.00
-7.8: 0.40 0.01 0.01 0.12 0.00 0.11 0.00
-7.6: 0.33 0.01 0.01 0.10 0.00 0.10 0.00
-7.4: 0.12 0.00 0.01 0.03 0.00 0.04 0.00
-7.2: 0.11 0.00 0.01 0.03 0.00 0.04 0.00
-7.0: 0.02 0.00 0.00 0.01 0.00 0.00 0.00
-6.8: 0.20 0.03 0.00 0.11 0.01 0.00 0.00
-6.6: 0.49 0.07 0.02 0.26 0.02 0.01 0.00
-6.4: 0.35 0.03 0.02 0.19 0.01 0.01 0.00
-6.2: 0.47 0.02 0.05 0.25 0.01 0.01 0.01
-6.0: 0.53 0.01 0.07 0.29 0.02 0.01 0.01
-5.8: 0.49 0.00 0.07 0.27 0.01 0.00 0.01
-5.6: 0.72 0.00 0.10 0.40 0.01 0.01 0.02
-5.4: 0.57 0.00 0.07 0.31 0.01 0.01 0.01
-5.2: 0.49 0.00 0.05 0.25 0.01 0.01 0.01
-5.0: 0.36 0.00 0.03 0.18 0.01 0.02 0.01
-4.8: 0.40 0.01 0.03 0.20 0.01 0.02 0.01
-4.6: 0.34 0.00 0.03 0.16 0.01 0.03 0.01
-4.4: 0.36 0.00 0.03 0.18 0.01 0.03 0.01
-4.2: 0.39 0.00 0.02 0.19 0.01 0.02 0.01
-4.0: 0.39 0.00 0.02 0.20 0.01 0.01 0.01
-3.8: 0.37 0.00 0.02 0.20 0.01 0.01 0.01
-3.6: 0.41 0.00 0.01 0.24 0.01 0.00 0.01
-3.4: 0.40 0.00 0.01 0.23 0.01 0.01 0.01
-3.2: 0.21 0.00 0.00 0.13 0.01 0.00 0.01
-3.0: 0.51 0.00 0.01 0.32 0.01 0.01 0.01
-2.8: 0.93 0.00 0.01 0.59 0.02 0.01 0.02
-2.6: 0.95 0.00 0.01 0.61 0.02 0.01 0.02
-2.4: 0.79 0.00 0.01 0.52 0.01 0.01 0.01
-2.2: 0.92 0.00 0.01 0.63 0.01 0.01 0.01
-2.0: 0.73 0.00 0.01 0.49 0.01 0.02 0.01
-1.8: 0.49 0.00 0.01 0.30 0.01 0.03 0.01
-1.6: 0.59 0.00 0.01 0.38 0.01 0.02 0.01
-1.4: 0.55 0.00 0.00 0.36 0.01 0.01 0.01
-1.2: 0.27 0.00 0.00 0.14 0.01 0.02 0.01
-1.0: 0.37 0.00 0.00 0.19 0.02 0.05 0.01
-0.8: 0.37 0.00 0.00 0.18 0.02 0.06 0.01
-0.6: 0.34 0.00 0.00 0.17 0.02 0.05 0.00
-0.4: 0.25 0.00 0.00 0.10 0.02 0.02 0.00
-0.2: 0.19 0.00 0.00 0.07 0.02 0.01 0.00
0.0: 0.14 0.00 0.00 0.05 0.02 0.01 0.00
0.2: 0.01 0.00 0.00 0.00 0.00 0.00 0.00
2.6: 0.01 0.00 0.00 0.00 0.00 0.00 0.00
2.8: 0.12 0.00 0.00 0.01 0.01 0.00 0.01
3.0: 0.24 0.00 0.00 0.03 0.02 0.00 0.02
3.2: 0.27 0.00 0.00 0.03 0.02 0.00 0.03
3.4: 0.11 0.00 0.00 0.01 0.01 0.00 0.02
3.6: 0.15 0.00 0.00 0.01 0.01 0.00 0.02
3.8: 0.32 0.00 0.00 0.03 0.04 0.01 0.04
4.0: 0.34 0.00 0.00 0.03 0.05 0.00 0.04
4.2: 0.28 0.00 0.00 0.03 0.04 0.00 0.04
4.4: 0.25 0.00 0.00 0.02 0.02 0.01 0.05
4.6: 0.19 0.00 0.00 0.02 0.02 0.00 0.04
4.8: 0.31 0.00 0.01 0.03 0.02 0.01 0.06
5.0: 0.44 0.00 0.01 0.05 0.03 0.01 0.10
5.2: 0.43 0.00 0.02 0.05 0.03 0.01 0.10
5.4: 0.46 0.00 0.02 0.05 0.03 0.00 0.11
5.6: 0.47 0.00 0.02 0.06 0.04 0.00 0.10
5.8: 0.39 0.00 0.02 0.05 0.03 0.00 0.09
6.0: 0.50 0.00 0.03 0.07 0.04 0.00 0.11
6.2: 0.54 0.00 0.03 0.07 0.05 0.00 0.11
6.4: 0.31 0.00 0.01 0.04 0.03 0.00 0.07
6.6: 0.44 0.00 0.03 0.07 0.05 0.00 0.08
6.8: 0.38 0.00 0.04 0.06 0.03 0.00 0.06
7.0: 0.33 0.00 0.03 0.05 0.04 0.00 0.05
7.2: 0.47 0.00 0.03 0.08 0.06 0.00 0.07
7.4: 0.34 0.00 0.02 0.05 0.05 0.00 0.05
7.6: 0.19 0.00 0.02 0.03 0.02 0.00 0.02
7.8: 0.36 0.00 0.05 0.06 0.03 0.00 0.03
8.0: 0.28 0.00 0.03 0.04 0.03 0.00 0.02
8.2: 0.39 0.00 0.06 0.07 0.04 0.00 0.03
8.4: 0.34 0.00 0.05 0.06 0.04 0.00 0.02
8.6: 0.34 0.00 0.03 0.05 0.04 0.00 0.02
8.8: 0.28 0.00 0.02 0.04 0.04 0.00 0.02
9.0: 0.27 0.00 0.01 0.03 0.04 0.00 0.02
9.2: 0.26 0.00 0.01 0.03 0.04 0.00 0.02

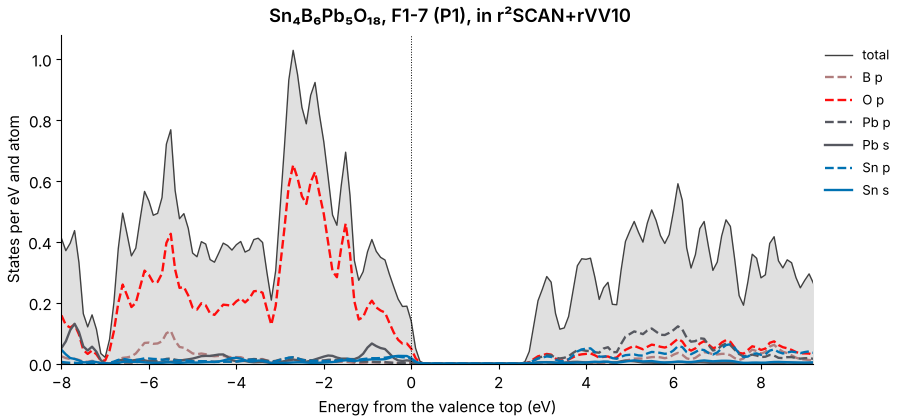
Density of states of F1-7, smeared by 0.1 eV. The gap on the k-mesh is 2.81 eV. The valence top has most weight on O p, and the conduction bottom on O p. No bands along a path were calculated for this cell of 33 atoms.

F1-SQS, a special quasirandom structure of polymorph F1, has 33 atoms in the cell that was calculated.
Relaxed:
P1; a 8.402, b 8.410, c 8.562, α 89.9, β 89.6, γ 60.7
Sn 0.653 0.034 0.576
Sn 0.019 0.955 0.236
Sn 0.346 0.005 0.933
Sn 0.995 0.316 0.566
B 0.678 0.313 0.284
B 0.658 0.693 0.747
B 0.336 0.999 0.407
B 0.315 0.330 0.756
B 0.006 0.659 0.414
B 0.002 0.008 0.795
Pb 0.297 0.349 0.211
Pb 0.001 0.673 0.873
Pb 0.670 0.359 0.918
Pb 0.365 0.650 0.566
Pb 0.680 0.682 0.252
O 0.904 0.846 0.403
O 0.746 0.793 0.718
O 0.136 0.430 0.707
O 0.191 0.574 0.397
O 0.594 0.217 0.235
O 0.401 0.142 0.756
O 0.577 0.496 0.322
O 0.396 0.427 0.807
O 0.815 0.088 0.801
O 0.865 0.228 0.290
O 0.229 0.918 0.390
O 0.099 0.832 0.739
O 0.268 0.183 0.400
O 0.086 0.101 0.851
O 0.484 0.770 0.805
O 0.519 0.884 0.444
O 0.916 0.558 0.421
O 0.750 0.508 0.727
Sn has 3 to 5 O at 2.05–2.53 Å; B has 3 O at 1.36–1.39 Å; Pb has 3 or 6 O at 2.19–2.72 Å.
By those neighbours, the Sn polyhedra share corners with one another and form isolated groups; no two B share an anion; the Pb polyhedra share corners with one another and form isolated groups. All the bonds between cations and anions together form sheets.
Volume 15.99 Å³/atom. Energy +50.7 meV/atom above DFT's lowest, where the learned potential had +46.1 above its own lowest of these.
On the final k-mesh, 3×3×3, the largest force is 0.015 eV/Å.
The gap is 2.55 eV, and the smallest direct one 2.62 eV.
The valence top lies at k = (-0.333, 0.333, 0.000) in the calculated cell's axes, and is, by the weights at the k-mesh's own edge, 56% O p, 26% Sn s and 9% Sn p. Its inverse masses along x, y and z are 0.11, 0.08 and 0.46 per electron mass.
The conduction bottom lies at k = (0.000, 0.333, 0.333) in the calculated cell's axes, and is, by the weights at the k-mesh's own edge, 30% Pb p, 26% O p, 15% Sn p, 9% O s and 8% Pb s. Its inverse masses along x, y and z are 1.26, 0.84 and 0.45 per electron mass.
The relaxation and the bands in r²SCAN+rVV10 took 5381 s on 16 CPU cores (AMD EPYC).
In our DFT code, on that code's own k-mesh, r²SCAN without rVV10 gives a gap of 2.57 eV and the hybrid with 23.5% exact exchange 3.96 eV. That share is 1/ε∞, with ε∞ = 4.25 from r²SCAN's linear response for F2-1, since this one's own ε∞ wasn't calculated. Adding the shift gives 3.94 eV.

F2-1, one ordering of polymorph F2, has 33 atoms in the cell that was calculated.
Its relaxation, from the learned potential's structure, with the volume in Å³/atom, the pressure in GPa, the largest force in eV/Å and the energy in meV/atom above the last step's:
15.985 +0.86 0.470 +1.40
15.717 +1.16 0.486 +1.58
15.956 -0.02 0.048 +0.08
15.987 -0.14 0.054 +0.07
15.970 -0.10 0.045 +0.03
15.913 +0.01 0.022 0.00
Relaxed:
P1; a 5.046, b 8.455, c 13.284, α 77.1, β 79.5, γ 73.4
Sn 0.619 0.646 0.283
Sn 0.898 0.675 0.609
Sn 0.825 0.362 0.085
Sn 0.251 0.655 0.948
B 0.700 0.195 0.544
B 0.389 0.807 0.479
B 0.012 0.212 0.877
B 0.762 0.808 0.812
B 0.327 0.212 0.209
B 0.096 0.783 0.150
Pb 0.486 0.376 0.752
Pb 0.551 0.011 0.014
Pb 0.891 0.008 0.336
Pb 0.198 0.352 0.429
Pb 0.220 0.014 0.689
O 0.499 0.239 0.625
O 0.542 0.820 0.382
O 0.900 0.217 0.789
O 0.296 0.186 0.871
O 0.814 0.794 0.164
O 0.230 0.752 0.236
O 0.838 0.228 0.969
O 0.869 0.841 0.707
O 0.605 0.209 0.192
O 0.200 0.198 0.128
O 0.111 0.809 0.487
O 0.505 0.795 0.567
O 0.177 0.217 0.305
O 0.231 0.811 0.050
O 0.978 0.179 0.546
O 0.610 0.171 0.458
O 0.514 0.767 0.835
O 0.904 0.827 0.886
Sn has 3 O at 2.06–2.10 Å; B has 3 O at 1.36–1.39 Å; Pb has 3 or 6 O at 2.21–2.79 Å.
By those neighbours, no two Sn share an anion; no two B share an anion; the Pb polyhedra share corners with one another and form chains. All the bonds between cations and anions together form sheets.

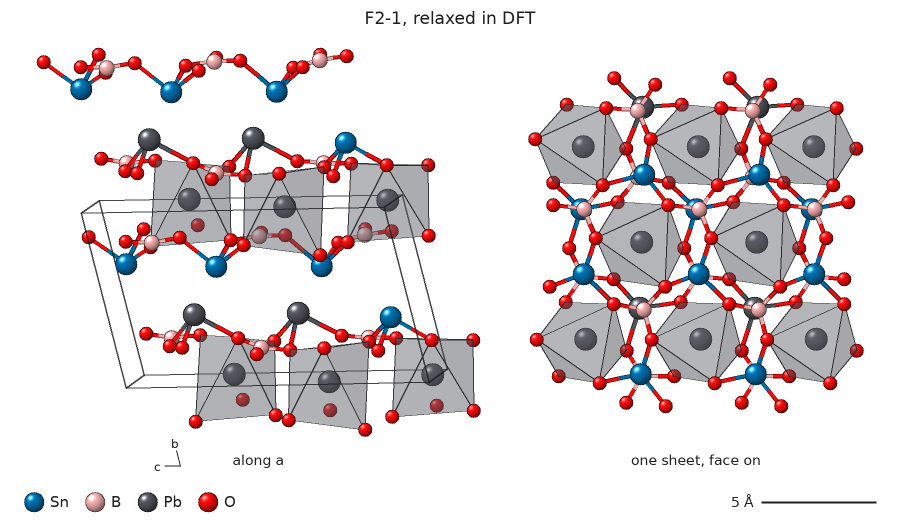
F2-1, relaxed in DFT, seen along a (left) and as one sheet, face on (right), with its conventional cell outlined. Polyhedra are drawn round Pb where four to nine neighbours enclose it.

Volume 15.91 Å³/atom. Energy 0.0 meV/atom above DFT's lowest, where the learned potential had +1.1 above its own lowest of these.
On the final k-mesh, 5×3×2, the largest force is 0.025 eV/Å.
The gap is 2.20 eV, and the smallest direct one 2.56 eV.
The valence top lies at k = (0.000, 0.333, 0.000) in the calculated cell's axes, and is, by the weights at the k-mesh's own edge, 45% O p, 21% Sn s, 13% Sn p, 13% Pb s and 4% B p. Its inverse masses along x, y and z are 0.86, 1.07 and 0.39 per electron mass.
The conduction bottom lies at k = (0.400, 0.333, 0.500) in the calculated cell's axes, and is, by the weights at the k-mesh's own edge, 27% Sn p, 26% Pb p, 22% O p, 9% O s and 7% Sn d. Its inverse masses along x, y and z are 1.37, 0.35 and 1.78 per electron mass.
The relaxation and the bands in r²SCAN+rVV10 took 3645 s on 16 CPU cores (Intel(R) Xeon(R) Processor @ 2.80GHz).
In our DFT code, on that code's own k-mesh, r²SCAN without rVV10 gives a gap of 2.13 eV and the hybrid with 23.5% exact exchange 3.36 eV. That share is 1/ε∞, with ε∞ = 4.25 from r²SCAN's linear response for this state. Adding the shift gives 3.43 eV.
The density of states per eV and atom, smeared by 0.1 eV, against the energy in eV from the valence top. An orbital's share counts only what lies in the atoms' spheres. Energies with no states are left out. Columns: total, B s, B p, O p, Sn p, Pb s, Pb p.
-8.0: 0.31 0.01 0.01 0.09 0.00 0.10 0.00
-7.8: 0.25 0.01 0.01 0.07 0.00 0.09 0.00
-7.6: 0.10 0.00 0.00 0.03 0.00 0.03 0.00
-7.4: 0.02 0.00 0.00 0.01 0.00 0.00 0.00
-7.2: 0.13 0.02 0.00 0.07 0.01 0.00 0.00
-7.0: 0.39 0.05 0.02 0.20 0.01 0.01 0.00
-6.8: 0.41 0.04 0.03 0.22 0.01 0.01 0.00
-6.6: 0.37 0.02 0.04 0.20 0.01 0.01 0.00
-6.4: 0.50 0.02 0.06 0.27 0.01 0.01 0.01
-6.2: 0.49 0.01 0.06 0.27 0.01 0.01 0.01
-6.0: 0.65 0.01 0.09 0.36 0.02 0.01 0.01
-5.8: 0.64 0.01 0.08 0.34 0.01 0.01 0.01
-5.6: 0.47 0.01 0.05 0.24 0.01 0.01 0.01
-5.4: 0.48 0.01 0.05 0.25 0.01 0.02 0.01
-5.2: 0.47 0.01 0.04 0.24 0.01 0.02 0.01
-5.0: 0.33 0.00 0.03 0.16 0.01 0.02 0.01
-4.8: 0.40 0.00 0.03 0.19 0.01 0.03 0.01
-4.6: 0.37 0.00 0.02 0.18 0.01 0.02 0.01
-4.4: 0.35 0.00 0.02 0.18 0.01 0.01 0.01
-4.2: 0.32 0.00 0.02 0.17 0.01 0.01 0.01
-4.0: 0.43 0.00 0.02 0.24 0.01 0.01 0.01
-3.8: 0.40 0.00 0.01 0.23 0.01 0.01 0.01
-3.6: 0.30 0.00 0.01 0.18 0.01 0.00 0.01
-3.4: 0.46 0.00 0.01 0.28 0.01 0.00 0.01
-3.2: 0.68 0.00 0.01 0.43 0.01 0.01 0.02
-3.0: 0.92 0.00 0.01 0.59 0.02 0.01 0.02
-2.8: 0.91 0.00 0.01 0.60 0.01 0.01 0.02
-2.6: 0.82 0.00 0.01 0.55 0.01 0.01 0.01
-2.4: 0.68 0.00 0.01 0.46 0.01 0.02 0.01
-2.2: 0.65 0.00 0.01 0.43 0.01 0.02 0.01
-2.0: 0.58 0.00 0.01 0.37 0.01 0.02 0.01
-1.8: 0.62 0.00 0.00 0.41 0.01 0.02 0.01
-1.6: 0.37 0.00 0.00 0.22 0.01 0.02 0.01
-1.4: 0.36 0.00 0.00 0.18 0.02 0.05 0.01
-1.2: 0.45 0.00 0.00 0.23 0.02 0.06 0.01
-1.0: 0.35 0.00 0.00 0.16 0.02 0.03 0.01
-0.8: 0.27 0.00 0.00 0.11 0.02 0.02 0.00
-0.6: 0.14 0.00 0.00 0.06 0.01 0.01 0.00
-0.4: 0.09 0.00 0.00 0.03 0.01 0.01 0.00
-0.2: 0.07 0.00 0.00 0.02 0.01 0.01 0.00
0.0: 0.04 0.00 0.00 0.01 0.00 0.00 0.00
2.0: 0.01 0.00 0.00 0.00 0.00 0.00 0.00
2.2: 0.10 0.00 0.00 0.01 0.01 0.00 0.01
2.4: 0.11 0.00 0.00 0.01 0.01 0.00 0.01
2.6: 0.06 0.00 0.00 0.01 0.01 0.00 0.01
2.8: 0.14 0.00 0.00 0.01 0.02 0.00 0.02
3.0: 0.17 0.00 0.00 0.02 0.02 0.00 0.02
3.2: 0.18 0.00 0.00 0.02 0.02 0.00 0.02
3.4: 0.31 0.00 0.00 0.03 0.04 0.01 0.04
3.6: 0.31 0.00 0.00 0.03 0.04 0.01 0.04
3.8: 0.30 0.00 0.00 0.03 0.04 0.01 0.04
4.0: 0.24 0.00 0.00 0.03 0.03 0.01 0.04
4.2: 0.23 0.00 0.00 0.03 0.02 0.01 0.04
4.4: 0.30 0.00 0.01 0.03 0.02 0.01 0.06
4.6: 0.39 0.00 0.01 0.04 0.03 0.01 0.08
4.8: 0.34 0.00 0.01 0.04 0.02 0.00 0.08
5.0: 0.42 0.00 0.01 0.05 0.02 0.01 0.11
5.2: 0.47 0.00 0.02 0.06 0.02 0.00 0.13
5.4: 0.40 0.00 0.01 0.06 0.02 0.00 0.11
5.6: 0.42 0.00 0.02 0.06 0.02 0.00 0.10
5.8: 0.44 0.00 0.03 0.06 0.03 0.00 0.10
6.0: 0.45 0.00 0.03 0.06 0.04 0.00 0.09
6.2: 0.41 0.00 0.03 0.06 0.04 0.00 0.08
6.4: 0.34 0.00 0.02 0.05 0.04 0.00 0.06
6.6: 0.34 0.00 0.03 0.04 0.05 0.00 0.05
6.8: 0.42 0.00 0.05 0.06 0.05 0.00 0.04
7.0: 0.38 0.00 0.04 0.05 0.05 0.00 0.05
7.2: 0.46 0.00 0.04 0.07 0.06 0.00 0.06
7.4: 0.50 0.00 0.05 0.08 0.07 0.00 0.05
7.6: 0.55 0.00 0.05 0.09 0.08 0.00 0.06
7.8: 0.42 0.00 0.04 0.07 0.07 0.00 0.05
8.0: 0.27 0.00 0.02 0.04 0.05 0.00 0.03
8.2: 0.13 0.00 0.01 0.02 0.03 0.00 0.01
8.4: 0.12 0.00 0.01 0.02 0.01 0.00 0.01
8.6: 0.26 0.00 0.01 0.03 0.03 0.00 0.01
8.8: 0.23 0.00 0.01 0.03 0.02 0.00 0.01
9.0: 0.20 0.00 0.01 0.02 0.02 0.00 0.01
9.2: 0.19 0.00 0.01 0.02 0.01 0.00 0.01

F2-13, an ordering of polymorph F2, has 33 atoms in the cell that was calculated.
Its relaxation, from the learned potential's structure, with the volume in Å³/atom, the pressure in GPa, the largest force in eV/Å and the energy in meV/atom above the last step's:
15.889 +0.85 0.438 +1.63
15.632 +1.14 0.432 +1.67
15.778 +0.10 0.092 +0.17
15.780 -0.06 0.085 +0.13
15.770 -0.12 0.022 +0.02
15.706 -0.07 0.088 +0.03
15.717 -0.06 0.027 -0.01
15.776 +0.01 0.040 0.00
Relaxed:
P1; a 5.061, b 8.379, c 13.326, α 76.9, β 79.3, γ 72.5
Sn 0.622 0.636 0.282
Sn 0.804 0.373 0.079
Sn 0.237 0.664 0.944
Sn 0.187 0.341 0.423
B 0.679 0.207 0.544
B 0.400 0.790 0.479
B 0.029 0.204 0.878
B 0.738 0.820 0.812
B 0.313 0.217 0.209
B 0.118 0.795 0.148
Pb 0.501 0.365 0.762
Pb 0.550 0.006 0.026
Pb 0.929 0.653 0.609
Pb 0.881 0.003 0.335
Pb 0.228 0.007 0.678
O 0.500 0.246 0.630
O 0.583 0.792 0.388
O 0.932 0.214 0.787
O 0.313 0.174 0.878
O 0.854 0.776 0.172
O 0.266 0.802 0.223
O 0.842 0.228 0.966
O 0.866 0.848 0.712
O 0.586 0.221 0.186
O 0.169 0.210 0.133
O 0.120 0.813 0.476
O 0.490 0.762 0.574
O 0.189 0.204 0.311
O 0.229 0.822 0.045
O 0.960 0.196 0.533
O 0.570 0.174 0.464
O 0.482 0.787 0.828
O 0.864 0.830 0.894
Sn has 3 O at 2.07–2.10 Å; B has 3 O at 1.36–1.39 Å; Pb has 3 or 6 O at 2.21–2.74 Å.
By those neighbours, no two Sn share an anion; no two B share an anion; the Pb polyhedra share corners with one another and form chains. All the bonds between cations and anions together form sheets.

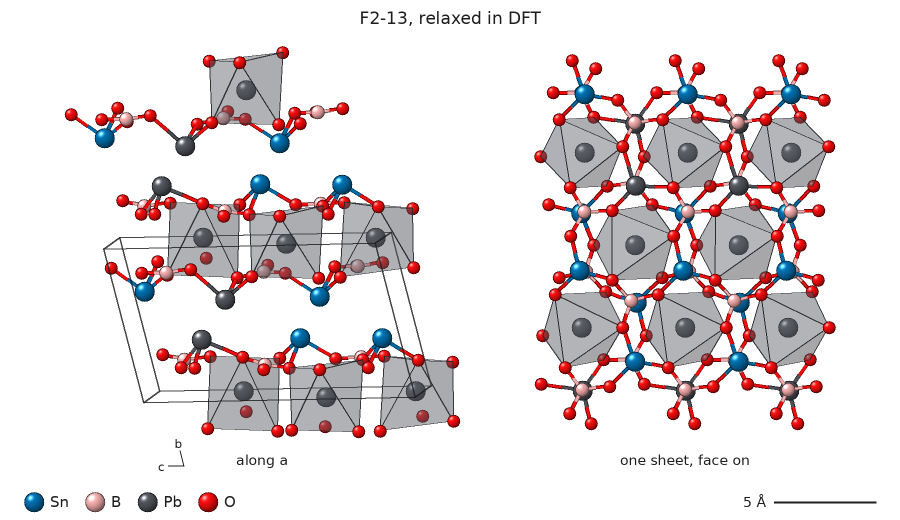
F2-13, relaxed in DFT, seen along a (left) and as one sheet, face on (right), with its conventional cell outlined. Polyhedra are drawn round Pb where four to nine neighbours enclose it.

Volume 15.78 Å³/atom. Energy +0.7 meV/atom above DFT's lowest, where the learned potential had +2.6 above its own lowest of these.
On the final k-mesh, 5×3×2, the largest force is 0.043 eV/Å.
The gap is 2.07 eV, and the smallest direct one 2.50 eV.
The valence top lies at k = (0.000, 0.333, 0.000) in the calculated cell's axes, and is, by the weights at the k-mesh's own edge, 43% O p, 26% Sn s, 14% Sn p, 9% Pb s and 4% B p. Its inverse masses along x, y and z are 0.88, 0.97 and 0.40 per electron mass.
The conduction bottom lies at k = (0.400, 0.000, 0.500) in the calculated cell's axes, and is, by the weights at the k-mesh's own edge, 27% Pb p, 26% Sn p, 23% O p, 9% O s and 6% Sn d. Its inverse masses along x, y and z are 1.33, 0.34 and 1.73 per electron mass.
The relaxation and the bands in r²SCAN+rVV10 took 4955 s on 16 CPU cores (Intel(R) Xeon(R) Processor).
In our DFT code, on that code's own k-mesh, r²SCAN without rVV10 gives a gap of 2.08 eV and the hybrid with 23.5% exact exchange 3.28 eV. That share is 1/ε∞, with ε∞ = 4.25 from r²SCAN's linear response for F2-1. Adding the shift gives 3.28 eV.
The density of states per eV and atom, smeared by 0.1 eV, against the energy in eV from the valence top. An orbital's share counts only what lies in the atoms' spheres. Energies with no states are left out. Columns: total, B s, B p, O p, Sn p, Pb s, Pb p.
-8.0: 0.27 0.01 0.01 0.07 0.00 0.09 0.00
-7.8: 0.20 0.00 0.01 0.05 0.00 0.07 0.00
-7.6: 0.03 0.00 0.00 0.01 0.00 0.01 0.00
-7.4: 0.02 0.00 0.00 0.01 0.00 0.00 0.00
-7.2: 0.25 0.04 0.01 0.13 0.01 0.01 0.00
-7.0: 0.40 0.05 0.02 0.21 0.01 0.01 0.00
-6.8: 0.45 0.04 0.03 0.24 0.01 0.01 0.00
-6.6: 0.54 0.02 0.06 0.29 0.02 0.01 0.01
-6.4: 0.40 0.01 0.05 0.21 0.01 0.01 0.01
-6.2: 0.53 0.01 0.07 0.28 0.01 0.00 0.01
-6.0: 0.72 0.00 0.10 0.40 0.01 0.01 0.01
-5.8: 0.54 0.00 0.07 0.28 0.01 0.01 0.01
-5.6: 0.51 0.01 0.05 0.26 0.01 0.02 0.01
-5.4: 0.45 0.01 0.04 0.23 0.01 0.02 0.01
-5.2: 0.41 0.01 0.03 0.20 0.01 0.02 0.01
-5.0: 0.39 0.00 0.03 0.19 0.01 0.03 0.01
-4.8: 0.36 0.00 0.03 0.17 0.01 0.02 0.01
-4.6: 0.34 0.00 0.02 0.17 0.01 0.02 0.01
-4.4: 0.33 0.00 0.02 0.17 0.01 0.01 0.01
-4.2: 0.38 0.00 0.02 0.21 0.01 0.01 0.01
-4.0: 0.40 0.00 0.01 0.23 0.01 0.01 0.01
-3.8: 0.35 0.00 0.01 0.21 0.01 0.00 0.01
-3.6: 0.37 0.00 0.01 0.22 0.01 0.00 0.01
-3.4: 0.59 0.00 0.01 0.36 0.01 0.01 0.01
-3.2: 0.84 0.00 0.01 0.53 0.02 0.01 0.02
-3.0: 0.90 0.00 0.01 0.59 0.01 0.01 0.02
-2.8: 0.85 0.00 0.01 0.57 0.01 0.01 0.01
-2.6: 0.73 0.00 0.01 0.50 0.01 0.01 0.01
-2.4: 0.68 0.00 0.01 0.46 0.01 0.02 0.01
-2.2: 0.59 0.00 0.01 0.38 0.01 0.03 0.01
-2.0: 0.63 0.00 0.01 0.41 0.01 0.02 0.01
-1.8: 0.52 0.00 0.00 0.33 0.01 0.02 0.01
-1.6: 0.35 0.00 0.00 0.19 0.01 0.03 0.01
-1.4: 0.44 0.00 0.00 0.23 0.02 0.06 0.01
-1.2: 0.42 0.00 0.00 0.21 0.02 0.06 0.01
-1.0: 0.21 0.00 0.00 0.10 0.01 0.03 0.00
-0.8: 0.18 0.00 0.00 0.06 0.02 0.01 0.00
-0.6: 0.12 0.00 0.00 0.04 0.01 0.01 0.00
-0.4: 0.08 0.00 0.00 0.03 0.01 0.00 0.00
-0.2: 0.08 0.00 0.00 0.02 0.01 0.00 0.00
0.0: 0.04 0.00 0.00 0.01 0.00 0.00 0.00
2.0: 0.04 0.00 0.00 0.00 0.00 0.00 0.00
2.2: 0.13 0.00 0.00 0.01 0.02 0.00 0.01
2.4: 0.07 0.00 0.00 0.01 0.01 0.00 0.01
2.6: 0.10 0.00 0.00 0.01 0.01 0.00 0.01
2.8: 0.16 0.00 0.00 0.02 0.02 0.00 0.02
3.0: 0.16 0.00 0.00 0.02 0.02 0.00 0.02
3.2: 0.24 0.00 0.00 0.02 0.03 0.00 0.03
3.4: 0.32 0.00 0.00 0.04 0.04 0.01 0.04
3.6: 0.31 0.00 0.00 0.04 0.04 0.01 0.04
3.8: 0.27 0.00 0.00 0.03 0.03 0.01 0.04
4.0: 0.24 0.00 0.00 0.03 0.03 0.01 0.04
4.2: 0.26 0.00 0.01 0.03 0.02 0.01 0.05
4.4: 0.35 0.00 0.01 0.04 0.03 0.01 0.07
4.6: 0.33 0.00 0.01 0.04 0.02 0.01 0.07
4.8: 0.36 0.00 0.01 0.05 0.02 0.00 0.09
5.0: 0.45 0.00 0.02 0.06 0.02 0.00 0.12
5.2: 0.43 0.00 0.02 0.06 0.02 0.00 0.12
5.4: 0.47 0.00 0.02 0.07 0.02 0.00 0.13
5.6: 0.41 0.00 0.02 0.06 0.02 0.00 0.11
5.8: 0.46 0.00 0.03 0.07 0.03 0.00 0.11
6.0: 0.46 0.00 0.03 0.07 0.04 0.00 0.09
6.2: 0.39 0.00 0.03 0.05 0.04 0.00 0.08
6.4: 0.35 0.00 0.03 0.04 0.04 0.00 0.06
6.6: 0.32 0.00 0.03 0.04 0.04 0.00 0.05
6.8: 0.43 0.00 0.05 0.06 0.05 0.00 0.05
7.0: 0.42 0.00 0.05 0.06 0.05 0.00 0.05
7.2: 0.39 0.00 0.04 0.06 0.05 0.00 0.04
7.4: 0.52 0.00 0.06 0.09 0.08 0.00 0.05
7.6: 0.47 0.00 0.05 0.08 0.07 0.00 0.05
7.8: 0.32 0.00 0.03 0.06 0.06 0.00 0.03
8.0: 0.23 0.00 0.01 0.04 0.06 0.00 0.02
8.2: 0.13 0.00 0.01 0.02 0.03 0.00 0.01
8.4: 0.17 0.00 0.01 0.02 0.02 0.00 0.01
8.6: 0.26 0.00 0.01 0.03 0.03 0.00 0.01
8.8: 0.18 0.00 0.01 0.02 0.02 0.00 0.01
9.0: 0.21 0.00 0.01 0.03 0.02 0.00 0.01
9.2: 0.20 0.00 0.01 0.02 0.02 0.00 0.01
9.4: 0.16 0.00 0.01 0.02 0.01 0.00 0.01

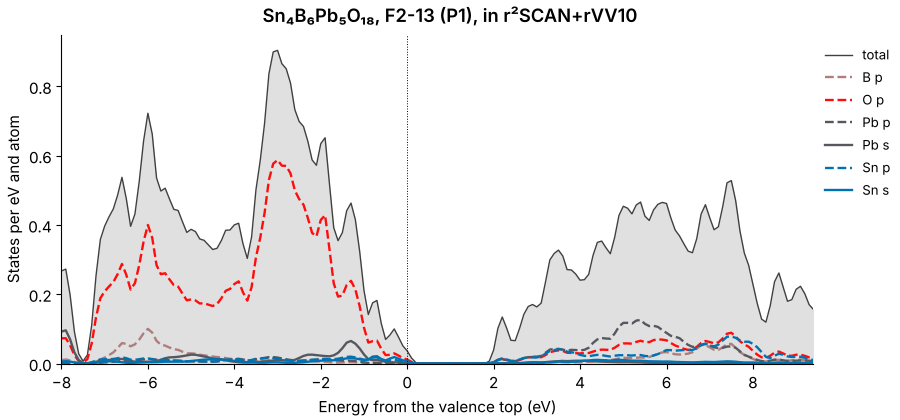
Density of states of F2-13, smeared by 0.1 eV. The gap on the k-mesh is 2.07 eV. The valence top has most weight on O p, and the conduction bottom on Pb p. No bands along a path were calculated for this cell of 33 atoms.

F2-27, an ordering of polymorph F2, has 33 atoms in the cell that was calculated.
Relaxed:
P1; a 5.019, b 8.456, c 13.104, α 77.5, β 79.2, γ 74.3
Sn 0.583 0.619 0.254
Sn 0.569 0.993 0.001
Sn 0.189 0.341 0.388
Sn 0.896 0.375 0.051
B 0.429 0.785 0.452
B 0.720 0.183 0.524
B 0.056 0.778 0.120
B 0.395 0.224 0.184
B 0.775 0.811 0.788
B 0.007 0.195 0.859
Pb 0.516 0.317 0.735
Pb 0.307 0.670 0.910
Pb 0.255 0.988 0.641
Pb 0.915 0.629 0.576
Pb 0.909 0.995 0.309
O 0.349 0.775 0.359
O 0.759 0.135 0.630
O 0.834 0.792 0.200
O 0.326 0.713 0.136
O 0.745 0.162 0.872
O 0.156 0.201 0.759
O 0.003 0.835 0.016
O 0.450 0.188 0.288
O 0.047 0.816 0.783
O 0.577 0.856 0.873
O 0.453 0.252 0.503
O 0.954 0.157 0.448
O 0.684 0.753 0.714
O 0.111 0.232 0.937
O 0.677 0.825 0.455
O 0.264 0.753 0.547
O 0.125 0.240 0.170
O 0.605 0.234 0.102
Sn has 3 O at 2.06–2.24 Å; B has 3 O at 1.36–1.39 Å; Pb has 3 to 6 O at 2.21–2.76 Å (uncounted ones from 2.83).
By those neighbours, no two Sn share an anion; no two B share an anion; the Pb polyhedra share corners with one another and form chains. All the bonds between cations and anions together form sheets.
Volume 15.69 Å³/atom. Energy +23.2 meV/atom above DFT's lowest, where the learned potential had +21.7 above its own lowest of these.
On the final k-mesh, 5×3×2, the largest force is 0.039 eV/Å.
The gap is 2.02 eV, and the smallest direct one 2.44 eV.
The valence top lies at k = (0.000, 0.333, 0.000) in the calculated cell's axes, and is, by the weights at the k-mesh's own edge, 44% O p, 27% Sn s, 16% Sn p, 6% Pb s and 3% B p. Its inverse masses along x, y and z are 1.04, 0.84 and 0.24 per electron mass.
The conduction bottom lies at k = (-0.400, 0.333, 0.500) in the calculated cell's axes, and is, by the weights at the k-mesh's own edge, 32% Pb p, 23% O p, 22% Sn p, 9% O s and 5% Sn d. Its inverse masses along x, y and z are 0.95, 0.23 and 1.65 per electron mass.
The relaxation and the bands in r²SCAN+rVV10 took 11041 s on 16 CPU cores (AMD EPYC).
In our DFT code, on that code's own k-mesh, r²SCAN without rVV10 gives a gap of 2.03 eV and the hybrid with 23.5% exact exchange 3.25 eV. That share is 1/ε∞, with ε∞ = 4.25 from r²SCAN's linear response for F2-1. Adding the shift gives 3.24 eV.

F2-6, an ordering of polymorph F2, has 33 atoms in the cell that was calculated.
Its relaxation, from the learned potential's structure, with the volume in Å³/atom, the pressure in GPa, the largest force in eV/Å and the energy in meV/atom above the last step's:
16.077 +0.84 0.474 +1.74
15.802 +1.17 0.497 +1.93
16.000 +0.24 0.086 +0.37
16.127 -0.34 0.078 +0.55
16.097 -0.25 0.043 +0.29
16.038 -0.23 0.046 +0.20
15.888 -0.26 0.177 +0.16
15.905 -0.06 0.036 +0.05
16.032 -0.03 0.132 +0.11
16.025 -0.08 0.066 +0.05
15.923 -0.17 0.104 +0.06
15.975 -0.05 0.035 0.00
Relaxed:
P1; a 5.057, b 8.444, c 13.315, α 77.3, β 79.5, γ 73.4
Sn 0.536 0.350 0.722
Sn 0.617 0.653 0.235
Sn 0.265 0.636 0.914
Sn 0.940 0.653 0.577
B 0.430 0.786 0.453
B 0.684 0.208 0.522
B 0.102 0.797 0.123
B 0.364 0.185 0.190
B 0.761 0.785 0.789
B 0.058 0.192 0.853
Pb 0.579 0.001 0.980
Pb 0.199 0.354 0.386
Pb 0.233 0.997 0.654
Pb 0.851 0.351 0.054
Pb 0.909 0.002 0.323
O 0.391 0.752 0.362
O 0.771 0.197 0.617
O 0.894 0.802 0.206
O 0.351 0.824 0.134
O 0.790 0.216 0.835
O 0.275 0.188 0.774
O 0.052 0.767 0.032
O 0.444 0.158 0.288
O 0.014 0.795 0.808
O 0.551 0.778 0.871
O 0.416 0.202 0.521
O 0.859 0.222 0.432
O 0.715 0.792 0.690
O 0.109 0.163 0.955
O 0.680 0.803 0.469
O 0.203 0.813 0.529
O 0.086 0.211 0.185
O 0.556 0.185 0.103
Sn has 3 O at 2.06–2.10 Å; B has 3 O at 1.36–1.39 Å; Pb has 3 or 6 O at 2.21–2.77 Å.
By those neighbours, no two Sn share an anion; no two B share an anion; the Pb polyhedra share corners with one another and form chains. All the bonds between cations and anions together form sheets.

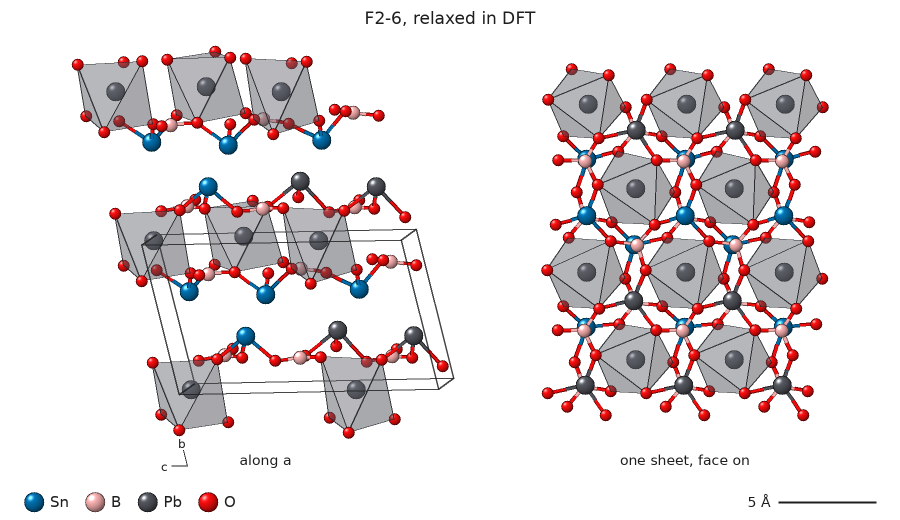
F2-6, relaxed in DFT, seen along a (left) and as one sheet, face on (right), with its conventional cell outlined. Polyhedra are drawn round Pb where four to nine neighbours enclose it.

Volume 15.97 Å³/atom. Energy +0.3 meV/atom above DFT's lowest, where the learned potential had +1.6 above its own lowest of these.
On the final k-mesh, 5×3×2, the largest force is 0.038 eV/Å.
The gap is 2.15 eV, and the smallest direct one 2.58 eV.
The valence top lies at k = (0.000, 0.333, 0.000) in the calculated cell's axes, and is, by the weights at the k-mesh's own edge, 46% O p, 20% Sn s, 14% Pb s, 13% Sn p and 4% B p. Its inverse masses along x, y and z are 0.81, 1.19 and 0.53 per electron mass.
The conduction bottom lies at k = (-0.400, 0.333, 0.500) in the calculated cell's axes, and is, by the weights at the k-mesh's own edge, 28% Sn p, 26% Pb p, 22% O p, 9% O s and 7% Sn d. Its inverse masses along x, y and z are 1.54, 0.27 and 2.02 per electron mass.
The relaxation and the bands in r²SCAN+rVV10 took 3803 s on 16 CPU cores (AMD EPYC).
In our DFT code, on that code's own k-mesh, r²SCAN without rVV10 gives a gap of 2.17 eV and the hybrid with 23.5% exact exchange 3.41 eV. That share is 1/ε∞, with ε∞ = 4.25 from r²SCAN's linear response for F2-1. Adding the shift gives 3.39 eV.
The bands nearest the valence top, in eV from it:
Γ: -1.91 -1.86 -1.25 -1.15 -1.04 -0.91 -0.85 -0.41 3.05 3.11 3.47 3.66 3.98 4.07 4.15 4.25
X: -1.83 -1.59 -1.52 -1.17 -1.08 -1.03 -0.72 -0.34 2.97 3.29 3.38 3.57 3.79 3.95 4.33 4.42
Y: -1.89 -1.81 -1.77 -1.50 -1.32 -0.73 -0.63 0.10 3.05 3.24 3.55 3.66 3.83 3.89 4.02 4.08
Z: -1.64 -1.46 -1.37 -1.28 -1.14 -0.93 -0.88 -0.84 2.40 2.51 3.07 3.33 3.64 3.69 3.81 4.50
R: -1.66 -1.45 -1.25 -1.22 -1.19 -1.00 -0.93 -0.86 2.36 2.53 3.30 3.43 3.53 3.79 4.09 4.40
T: -1.65 -1.52 -1.33 -1.22 -1.14 -1.02 -0.92 -0.84 2.54 2.66 2.83 3.35 3.65 3.87 4.08 4.33
U: -1.63 -1.48 -1.40 -1.32 -1.13 -1.02 -0.85 -0.70 2.37 2.51 2.99 3.44 3.55 3.67 4.21 4.27
V: -1.86 -1.80 -1.69 -1.49 -1.27 -1.10 -0.29 -0.01 3.11 3.30 3.42 3.57 3.63 3.95 4.02 4.40
0.2 of the way from Γ to X: -1.94 -1.82 -1.25 -1.17 -1.04 -0.94 -0.82 -0.41 3.03 3.13 3.47 3.67 3.91 4.08 4.15 4.29
0.4 of the way from Γ to X: -1.94 -1.78 -1.26 -1.20 -1.05 -0.98 -0.78 -0.39 3.01 3.16 3.46 3.69 3.79 4.07 4.17 4.35
0.6 of the way from Γ to X: -1.90 -1.73 -1.33 -1.20 -1.06 -1.01 -0.75 -0.36 2.99 3.21 3.44 3.66 3.74 4.02 4.22 4.39
0.8 of the way from Γ to X: -1.84 -1.67 -1.44 -1.18 -1.08 -1.02 -0.73 -0.35 2.97 3.26 3.41 3.59 3.77 3.97 4.29 4.41
0.2 of the way from Y to Γ: -1.90 -1.82 -1.78 -1.50 -1.26 -0.74 -0.64 0.06 3.04 3.23 3.54 3.66 3.81 3.93 4.05 4.10
0.4 of the way from Y to Γ: -1.90 -1.84 -1.77 -1.43 -1.16 -0.77 -0.69 -0.04 3.04 3.21 3.52 3.62 3.86 3.98 4.10 4.15
0.6 of the way from Y to Γ: -1.89 -1.86 -1.60 -1.33 -1.07 -0.82 -0.75 -0.19 3.03 3.18 3.48 3.61 3.93 4.02 4.16 4.21
0.8 of the way from Y to Γ: -1.90 -1.86 -1.37 -1.22 -1.03 -0.86 -0.82 -0.34 3.04 3.14 3.47 3.64 3.97 4.06 4.16 4.24
0.2 of the way from Γ to Z: -1.92 -1.80 -1.24 -1.15 -1.05 -0.93 -0.79 -0.39 2.83 2.95 3.52 3.69 3.83 4.01 4.20 4.45
0.4 of the way from Γ to Z: -1.89 -1.70 -1.25 -1.13 -1.08 -0.95 -0.74 -0.38 2.51 2.78 3.42 3.58 3.75 3.83 4.43 4.57
0.6 of the way from Γ to Z: -1.73 -1.64 -1.28 -1.16 -1.10 -0.98 -0.76 -0.47 2.31 2.77 3.15 3.38 3.62 3.98 4.23 4.44
0.8 of the way from Γ to Z: -1.67 -1.51 -1.32 -1.27 -1.12 -0.99 -0.83 -0.66 2.29 2.73 2.94 3.39 3.56 3.83 3.98 4.46
0.2 of the way from R to Γ: -1.64 -1.55 -1.32 -1.18 -1.10 -0.95 -0.92 -0.72 2.24 2.77 2.99 3.48 3.68 3.85 4.11 4.39
0.4 of the way from R to Γ: -1.73 -1.67 -1.32 -1.15 -1.07 -0.85 -0.81 -0.51 2.23 2.73 3.16 3.50 3.58 3.96 4.33 4.39
0.6 of the way from R to Γ: -1.80 -1.77 -1.29 -1.17 -1.05 -0.80 -0.77 -0.39 2.43 2.73 3.44 3.54 3.63 3.90 4.42 4.52
0.8 of the way from R to Γ: -1.87 -1.83 -1.25 -1.18 -1.04 -0.86 -0.81 -0.39 2.77 2.96 3.45 3.69 3.83 3.96 4.26 4.52
0.2 of the way from Γ to T: -1.91 -1.79 -1.25 -1.19 -1.03 -0.90 -0.79 -0.39 2.80 2.92 3.48 3.65 3.79 4.02 4.29 4.50
0.4 of the way from Γ to T: -1.88 -1.70 -1.28 -1.16 -1.03 -0.89 -0.73 -0.39 2.48 2.67 3.39 3.60 3.69 3.77 4.48 4.54
0.6 of the way from Γ to T: -1.73 -1.65 -1.30 -1.11 -1.07 -0.93 -0.80 -0.51 2.33 2.61 3.23 3.45 3.62 3.78 4.39 4.46
0.8 of the way from Γ to T: -1.67 -1.53 -1.30 -1.21 -1.06 -0.99 -0.95 -0.70 2.39 2.70 2.94 3.41 3.59 3.85 4.17 4.41
0.2 of the way from U to Γ: -1.62 -1.58 -1.32 -1.25 -1.11 -1.00 -0.91 -0.56 2.31 2.69 2.85 3.45 3.68 3.82 4.23 4.27
0.4 of the way from U to Γ: -1.69 -1.65 -1.29 -1.18 -1.08 -0.96 -0.84 -0.41 2.34 2.70 3.04 3.46 3.77 3.95 4.33 4.42
0.6 of the way from U to Γ: -1.79 -1.77 -1.27 -1.17 -1.05 -0.89 -0.81 -0.35 2.52 2.76 3.39 3.61 3.65 3.97 4.45 4.57
0.8 of the way from U to Γ: -1.88 -1.84 -1.26 -1.16 -1.04 -0.88 -0.84 -0.38 2.81 2.98 3.49 3.72 3.85 3.99 4.16 4.46
0.2 of the way from Γ to V: -1.94 -1.83 -1.34 -1.23 -1.05 -0.92 -0.76 -0.34 3.02 3.16 3.48 3.65 3.91 4.06 4.15 4.28
0.4 of the way from Γ to V: -1.93 -1.79 -1.50 -1.36 -1.14 -0.94 -0.60 -0.21 3.01 3.21 3.47 3.66 3.80 4.03 4.12 4.22
0.6 of the way from Γ to V: -1.87 -1.73 -1.64 -1.51 -1.22 -0.98 -0.45 -0.09 3.04 3.25 3.43 3.65 3.81 3.93 4.07 4.24
0.8 of the way from Γ to V: -1.87 -1.77 -1.65 -1.55 -1.26 -1.05 -0.34 -0.03 3.09 3.29 3.40 3.60 3.71 3.93 4.03 4.34
The density of states per eV and atom, smeared by 0.1 eV, against the energy in eV from the valence top. An orbital's share counts only what lies in the atoms' spheres. Energies with no states are left out. Columns: total, B p, O p, Sn p, Pb s, Pb p.
-8.0: 0.33 0.01 0.09 0.00 0.11 0.00
-7.8: 0.27 0.01 0.07 0.00 0.09 0.00
-7.6: 0.11 0.01 0.03 0.00 0.04 0.00
-7.4: 0.01 0.00 0.00 0.00 0.00 0.00
-7.2: 0.15 0.00 0.08 0.01 0.00 0.00
-7.0: 0.30 0.01 0.16 0.01 0.01 0.00
-6.8: 0.42 0.03 0.22 0.01 0.01 0.00
-6.6: 0.45 0.04 0.24 0.01 0.01 0.01
-6.4: 0.50 0.06 0.27 0.02 0.01 0.01
-6.2: 0.45 0.06 0.24 0.01 0.01 0.01
-6.0: 0.65 0.09 0.36 0.02 0.01 0.01
-5.8: 0.64 0.09 0.35 0.01 0.01 0.01
-5.6: 0.46 0.05 0.24 0.01 0.01 0.01
-5.4: 0.47 0.05 0.24 0.01 0.02 0.01
-5.2: 0.48 0.04 0.24 0.01 0.02 0.01
-5.0: 0.37 0.03 0.18 0.01 0.02 0.01
-4.8: 0.40 0.03 0.19 0.01 0.03 0.01
-4.6: 0.31 0.02 0.15 0.01 0.02 0.01
-4.4: 0.34 0.02 0.17 0.01 0.01 0.01
-4.2: 0.39 0.02 0.21 0.01 0.01 0.01
-4.0: 0.38 0.01 0.22 0.01 0.01 0.01
-3.8: 0.41 0.01 0.24 0.01 0.01 0.01
-3.6: 0.31 0.01 0.19 0.01 0.00 0.01
-3.4: 0.43 0.01 0.26 0.01 0.00 0.01
-3.2: 0.68 0.01 0.43 0.02 0.01 0.01
-3.0: 0.92 0.01 0.59 0.02 0.01 0.02
-2.8: 0.89 0.01 0.58 0.01 0.01 0.02
-2.6: 0.85 0.01 0.58 0.01 0.01 0.01
-2.4: 0.69 0.01 0.47 0.01 0.01 0.01
-2.2: 0.65 0.01 0.43 0.01 0.03 0.01
-2.0: 0.57 0.01 0.37 0.01 0.02 0.01
-1.8: 0.58 0.00 0.39 0.01 0.02 0.01
-1.6: 0.41 0.00 0.24 0.01 0.02 0.01
-1.4: 0.34 0.00 0.18 0.02 0.04 0.01
-1.2: 0.41 0.00 0.21 0.02 0.06 0.01
-1.0: 0.39 0.00 0.18 0.03 0.04 0.01
-0.8: 0.25 0.00 0.10 0.02 0.02 0.00
-0.6: 0.17 0.00 0.07 0.01 0.02 0.00
-0.4: 0.10 0.00 0.03 0.01 0.01 0.00
-0.2: 0.07 0.00 0.03 0.01 0.01 0.00
0.0: 0.04 0.00 0.01 0.00 0.00 0.00
2.0: 0.01 0.00 0.00 0.00 0.00 0.00
2.2: 0.09 0.00 0.01 0.01 0.00 0.01
2.4: 0.10 0.00 0.01 0.01 0.00 0.01
2.6: 0.09 0.00 0.01 0.01 0.00 0.01
2.8: 0.15 0.00 0.02 0.02 0.00 0.01
3.0: 0.15 0.00 0.02 0.01 0.00 0.02
3.2: 0.16 0.00 0.02 0.02 0.00 0.02
3.4: 0.29 0.00 0.03 0.03 0.01 0.04
3.6: 0.35 0.00 0.04 0.05 0.01 0.05
3.8: 0.29 0.00 0.03 0.03 0.01 0.04
4.0: 0.22 0.00 0.02 0.03 0.00 0.03
4.2: 0.24 0.00 0.03 0.02 0.01 0.04
4.4: 0.35 0.01 0.04 0.03 0.01 0.07
4.6: 0.34 0.01 0.04 0.02 0.00 0.07
4.8: 0.34 0.01 0.04 0.02 0.00 0.08
5.0: 0.45 0.02 0.06 0.02 0.01 0.12
5.2: 0.45 0.02 0.06 0.02 0.00 0.12
5.4: 0.43 0.01 0.06 0.02 0.00 0.11
5.6: 0.42 0.02 0.06 0.02 0.00 0.11
5.8: 0.41 0.03 0.06 0.03 0.00 0.09
6.0: 0.48 0.04 0.07 0.04 0.00 0.09
6.2: 0.44 0.03 0.06 0.04 0.00 0.09
6.4: 0.31 0.02 0.04 0.03 0.00 0.06
6.6: 0.28 0.03 0.04 0.04 0.00 0.04
6.8: 0.41 0.05 0.05 0.05 0.00 0.05
7.0: 0.40 0.05 0.06 0.05 0.00 0.04
7.2: 0.47 0.05 0.07 0.06 0.00 0.05
7.4: 0.51 0.05 0.08 0.07 0.00 0.06
7.6: 0.53 0.05 0.09 0.08 0.00 0.06
7.8: 0.41 0.04 0.07 0.07 0.00 0.04
8.0: 0.29 0.02 0.05 0.06 0.00 0.03
8.2: 0.14 0.01 0.02 0.03 0.00 0.01
8.4: 0.12 0.01 0.02 0.01 0.00 0.01
8.6: 0.29 0.01 0.04 0.03 0.00 0.02
8.8: 0.22 0.01 0.03 0.02 0.00 0.01
9.0: 0.20 0.01 0.03 0.02 0.00 0.01
9.2: 0.20 0.01 0.02 0.02 0.00 0.01
9.4: 0.21 0.01 0.02 0.01 0.00 0.01
9.6: 0.27 0.01 0.02 0.01 0.00 0.01
9.8: 0.36 0.01 0.03 0.02 0.00 0.02
10.0: 0.40 0.01 0.03 0.03 0.00 0.02
10.2: 0.43 0.01 0.04 0.03 0.00 0.02
10.4: 0.35 0.01 0.03 0.02 0.00 0.02
10.6: 0.36 0.01 0.03 0.02 0.00 0.02
10.8: 0.30 0.01 0.02 0.02 0.00 0.01
11.0: 0.25 0.01 0.02 0.01 0.00 0.01
11.2: 0.34 0.01 0.02 0.01 0.00 0.01
11.4: 0.41 0.02 0.03 0.02 0.00 0.01
11.6: 0.43 0.01 0.03 0.02 0.00 0.01
11.8: 0.38 0.01 0.02 0.01 0.00 0.01
12.0: 0.41 0.01 0.03 0.01 0.00 0.01
12.2: 0.42 0.01 0.03 0.01 0.00 0.01
12.4: 0.36 0.01 0.02 0.01 0.00 0.01
12.6: 0.37 0.01 0.02 0.01 0.00 0.01
12.8: 0.41 0.01 0.03 0.02 0.00 0.01
13.0: 0.47 0.01 0.03 0.02 0.00 0.01
13.2: 0.44 0.01 0.03 0.02 0.00 0.01
13.4: 0.43 0.01 0.03 0.01 0.00 0.01
13.6: 0.41 0.01 0.03 0.01 0.00 0.01
13.8: 0.45 0.01 0.03 0.01 0.00 0.01
14.0: 0.42 0.01 0.03 0.01 0.00 0.01

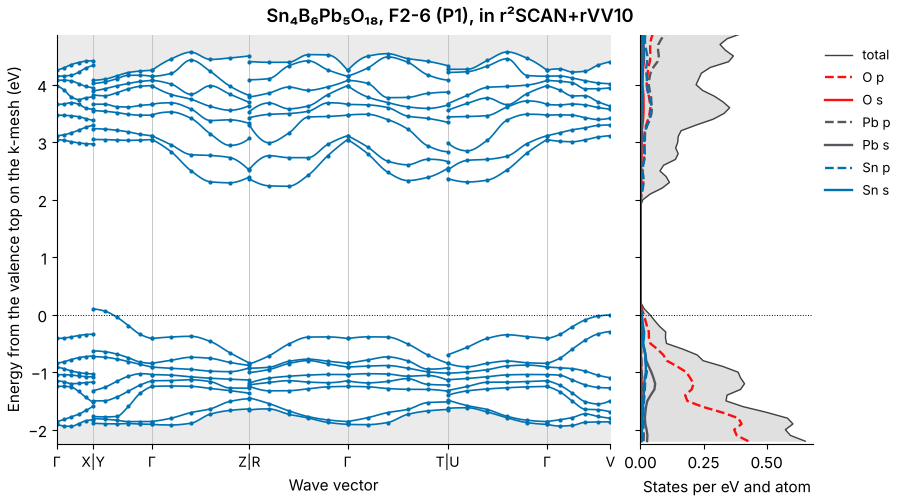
Bands and density of states of F2-6, in its cell of 33 atoms. The gap is 2.15 eV and indirect. The valence top lies at k = (0.00, 0.33, 0.00) in the calculated cell's axes with most weight on O p, and the conduction bottom at k = (-0.40, 0.33, 0.50) in the calculated cell's axes with most on Sn p. Dots are calculated levels and lines join them in order of energy; only 16 bands round the valence top were kept, and any others lie in the grey areas.
